# Thermal expansion and heat capacity: LiAgH2O2, polymorph S2

The nominal charges in LiAgH2O2 are Li +1, Ag +1, H +1 and O -2.

The phonons here are calculated in the learned interatomic potential that was used for the structure search.

A harmonic crystal doesn't expand. A real one does because its frequencies change with strain, so that straining it can lower the phonons' free energy at the cost of some elastic energy. Two routes are taken. The first expands to first order about the static structure, which gives every direction. The second finds the least of the free energy over several volumes, which also gives the bulk modulus against temperature, but it keeps the static shape of the cell at each volume. Neither includes the change of frequency that the phonons' own amplitudes bring.

## Polymorph S2

The structure (P2_1/c, 24 atoms) was taken from DFT and relaxed again in the learned potential, since phonons need a structure at rest in the forces that are used. Its volume went from 9.223 to 9.425 Å³ per atom, a change of 2.2%, and the furthest that an atom moved within the cell was 0.088 Å. The conventional cell is then a = 7.062, b = 5.924 and c = 5.666 Å, with α = 90.0°, β = 107.4° and γ = 90.0°.

The force constants come from moving each of the 24 atoms of the primitive cell by ±0.02 Å along three axes, in a supercell of 528 atoms whose shortest repeat is 18.0 Å. On a mesh of 10×8×8 wave vectors, which avoids Γ, the frequencies reach 112.28 THz and average 23.68 THz. The lowest is 0.31 THz, so none is imaginary.

The mesh's modes are spread as follows, per atom of the crystal. Each mode is divided among the elements by their shares of its kinetic energy.

| Frequency (THz) | All | H | Li | O | Ag |
| --- | --- | --- | --- | --- | --- |
| 0.00 to 3.74 | 0.5490 | 0.0059 | 0.0117 | 0.0828 | 0.4485 |
| 3.74 to 7.49 | 0.3660 | 0.0226 | 0.0452 | 0.2834 | 0.0149 |
| 7.49 to 11.23 | 0.3549 | 0.0179 | 0.0837 | 0.2485 | 0.0049 |
| 11.23 to 14.97 | 0.4745 | 0.0171 | 0.2061 | 0.2330 | 0.0182 |
| 14.97 to 18.72 | 0.2632 | 0.0224 | 0.1283 | 0.0995 | 0.0129 |
| 18.72 to 22.46 | 0.1591 | 0.1256 | 0.0193 | 0.0140 | 0.0002 |
| 26.20 to 29.95 | 0.3333 | 0.3162 | 0.0044 | 0.0125 | 0.0003 |
| 29.95 to 33.69 | 0.1667 | 0.1586 | 0.0014 | 0.0066 | 0.0001 |
| 104.81 to 108.55 | 0.1667 | 0.1565 | 0.0000 | 0.0102 | 0.0000 |
| 108.55 to 112.30 | 0.1667 | 0.1571 | 0.0000 | 0.0095 | 0.0000 |

### Heat capacity and entropy

With x = hν/kT, a mode adds k·x²eˣ/(eˣ − 1)² to the heat capacity, k[x/(eˣ − 1) − ln(1 − e⁻ˣ)] to the entropy, and hν/2 + kT ln(1 − e⁻ˣ) to the free energy. These are averaged over the mesh, and given per atom. The mean square frequency is 1545.90 THz², which corresponds to a Debye temperature of (h/k)·√(5⟨ν²⟩/3) = 2436 K.

| T (K) | Free energy (meV) | Energy (meV) | Entropy (k) | Cv (k) | Cv (J/(g K)) |
| --- | --- | --- | --- | --- | --- |
| 0 | 146.88 | 146.88 | 0.0000 | 0.0000 | 0.0000 |
| 30 | 146.82 | 147.05 | 0.0899 | 0.2096 | 0.0703 |
| 40 | 146.71 | 147.28 | 0.1659 | 0.3216 | 0.1078 |
| 50 | 146.53 | 147.60 | 0.2485 | 0.4209 | 0.1411 |
| 75 | 145.77 | 148.75 | 0.4607 | 0.6344 | 0.2127 |
| 100 | 144.55 | 150.32 | 0.6697 | 0.8254 | 0.2767 |
| 125 | 142.89 | 152.29 | 0.8733 | 1.0035 | 0.3364 |
| 150 | 140.79 | 154.64 | 1.0710 | 1.1675 | 0.3914 |
| 200 | 135.36 | 160.29 | 1.4468 | 1.4487 | 0.4856 |
| 250 | 128.36 | 167.04 | 1.7951 | 1.6726 | 0.5607 |
| 300 | 119.93 | 174.64 | 2.1164 | 1.8500 | 0.6202 |
| 350 | 110.16 | 182.93 | 2.4125 | 1.9904 | 0.6672 |
| 400 | 99.17 | 191.75 | 2.6859 | 2.1017 | 0.7045 |
| 450 | 87.05 | 201.01 | 2.9387 | 2.1904 | 0.7343 |
| 500 | 73.87 | 210.60 | 3.1733 | 2.2619 | 0.7582 |
| 600 | 44.67 | 230.58 | 3.5958 | 2.3689 | 0.7941 |
| 700 | 12.05 | 251.34 | 3.9670 | 2.4454 | 0.8197 |
| 800 | −23.59 | 272.68 | 4.2975 | 2.5045 | 0.8395 |
| 900 | −61.92 | 294.48 | 4.5954 | 2.5531 | 0.8558 |
| 1000 | −102.71 | 316.66 | 4.8666 | 2.5948 | 0.8698 |

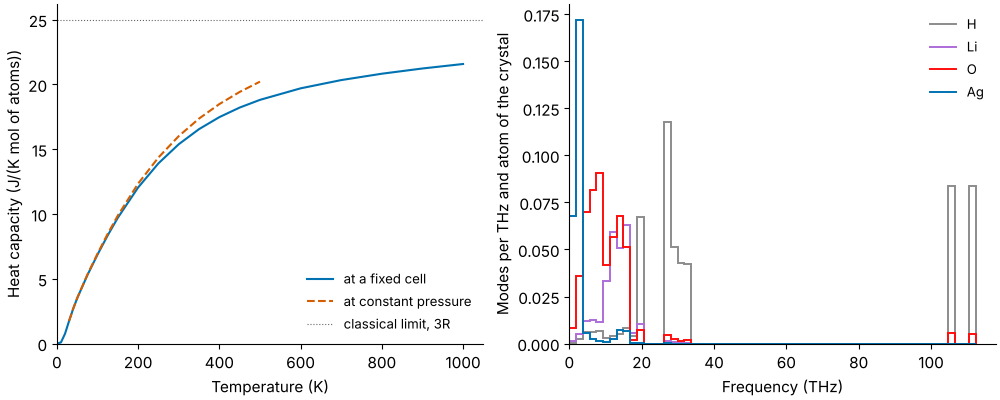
The lattice's heat capacity in S2 (left), and the density of the phonons from which it comes, divided among the elements by their shares of each mode's kinetic energy (right). The curve at constant pressure ends before the strain from warming passes 1.7% in the mean or 3% in one direction.

### Stiffness

The cell was strained by ±0.6% in each of the six Voigt directions, with shears as engineering strains, and its atoms were relaxed each time. x, y and z are the Cartesian axes in which the conventional cell's unit vectors are a = (1.000, 0.000, 0.000), b = (0.000, 1.000, 0.000), c = (−0.299, 0.000, 0.954). Stresses are in GPa, and positive in tension.

| Strain | xx | yy | zz | yz | xz | xy | Energy (meV/atom) | Largest shift (Å) |
| --- | --- | --- | --- | --- | --- | --- | --- | --- |
| +xx | 0.853 | 0.119 | 0.172 | 0.000 | 0.122 | 0.000 | 0.153 | 0.013 |
| −xx | −0.898 | −0.115 | −0.181 | 0.000 | −0.130 | 0.000 | 0.158 | 0.013 |
| +yy | 0.115 | 0.462 | 0.043 | 0.000 | 0.017 | 0.000 | 0.086 | 0.016 |
| −yy | −0.118 | −0.488 | −0.043 | 0.000 | −0.018 | 0.000 | 0.086 | 0.017 |
| +zz | 0.176 | 0.054 | 0.281 | 0.000 | −0.035 | 0.000 | 0.051 | 0.016 |
| −zz | −0.182 | −0.047 | −0.297 | 0.000 | 0.036 | 0.000 | 0.052 | 0.016 |
| +yz | 0.000 | 0.008 | 0.002 | 0.065 | −0.001 | 0.010 | 0.013 | 0.014 |
| −yz | 0.000 | 0.008 | 0.002 | −0.065 | −0.001 | −0.010 | 0.013 | 0.014 |
| +xz | 0.126 | 0.015 | −0.038 | 0.000 | 0.111 | 0.000 | 0.020 | 0.006 |
| −xz | −0.127 | −0.017 | 0.034 | 0.000 | −0.111 | 0.000 | 0.021 | 0.006 |
| +xy | 0.000 | 0.005 | 0.001 | 0.011 | −0.001 | 0.095 | 0.018 | 0.003 |
| −xy | 0.000 | 0.005 | 0.001 | −0.011 | −0.001 | −0.095 | 0.018 | 0.003 |

Each column of the stiffness is the difference between two such stresses over 0.012. So C₁₁ = (0.853 − (−0.898))/0.012 = 145.9 GPa. Making the matrix symmetric and giving it the relaxed structure's symmetry changes no entry by more than 0.6 GPa.

| C (GPa) | xx | yy | zz | yz | xz | xy |
| --- | --- | --- | --- | --- | --- | --- |
| xx | 145.9 | 19.5 | 29.6 | 0.0 | 21.0 | 0.0 |
| yy | 19.5 | 79.2 | 7.8 | 0.0 | 2.8 | 0.0 |
| zz | 29.6 | 7.8 | 48.1 | 0.0 | −6.0 | 0.0 |
| yz | 0.0 | 0.0 | 0.0 | 10.8 | 0.0 | 1.7 |
| xz | 21.0 | 2.8 | −6.0 | 0.0 | 18.5 | 0.0 |
| xy | 0.0 | 0.0 | 0.0 | 1.7 | 0.0 | 15.9 |

Its least eigenvalue is 10.3 GPa, so it resists every strain. Its inverse is the compliance S, and one over the sum of S's upper left nine entries is the static bulk modulus under even pressure, 33.0 GPa.

### Grüneisen parameters

The force constants were calculated again in each of the twelve strained cells. A mode with eigenvector e and angular frequency ω then has γᵢ = −⟨e|∂D/∂εᵢ|e⟩/(2ω²) = −∂ln ω/∂εᵢ, where D is the dynamical matrix, and its volume parameter is the mean of γ along x, y and z. The optical modes at Γ are these. Each tensor is given the relaxed structure's symmetry, since a supercell can have less. Modes within 0.005 THz share their mean. No separate long-range electric term is added to the phonons, so the splitting of longitudinal from transverse optical modes is missing at Γ and rough near it.

| Mode | THz | Mostly | γ xx | γ yy | γ zz | γ volume |
| --- | --- | --- | --- | --- | --- | --- |
| 4 | 1.58 | Ag 93% | −0.71 | −1.58 | 3.42 | 0.38 |
| 5 | 1.72 | Ag 92% | 1.65 | 3.35 | 5.76 | 3.59 |
| 6 | 2.20 | Ag 96% | 0.45 | 0.33 | 2.64 | 1.14 |
| 7 | 2.34 | Ag 98% | 0.75 | 1.74 | 4.76 | 2.42 |
| 8 | 2.38 | Ag 79% | 0.69 | −1.21 | −0.19 | −0.24 |
| 9 | 2.44 | Ag 70% | 1.73 | 0.56 | 1.77 | 1.35 |
| 10 | 2.74 | Ag 80% | 1.56 | 0.90 | 1.23 | 1.23 |
| 11 | 3.34 | Ag 53% | −0.26 | 5.35 | 1.06 | 2.05 |
| 12 | 3.35 | Ag 59% | −0.40 | 4.38 | 0.34 | 1.44 |
| 13 | 3.38 | Ag 97% | 0.60 | 5.48 | 0.35 | 2.14 |
| 14 | 3.83 | O 72% | −0.50 | 3.14 | 1.98 | 1.54 |
| 15 | 3.88 | O 54% | 0.12 | −0.38 | −0.20 | −0.15 |
| 16 | 3.96 | O 83% | −1.05 | −0.43 | 0.45 | −0.34 |
| 17 | 4.01 | O 64% | 1.15 | 2.48 | 1.25 | 1.63 |
| 18 | 4.83 | O 80% | 0.87 | 4.19 | 1.29 | 2.12 |
| 19 | 5.88 | O 77% | 0.14 | 0.55 | 0.25 | 0.31 |
| 20 | 6.30 | O 79% | 0.81 | 0.98 | 0.81 | 0.87 |
| 21 | 6.53 | O 82% | 0.03 | 0.76 | 1.02 | 0.60 |
| 22 | 7.12 | O 77% | 0.53 | 0.47 | 1.31 | 0.77 |
| 23 | 7.90 | O 78% | 0.11 | 2.91 | 0.61 | 1.21 |
| 24 | 8.11 | O 87% | 0.44 | 0.25 | 0.86 | 0.52 |
| 25 | 8.86 | O 81% | 0.82 | 2.17 | 0.25 | 1.08 |
| 26 | 9.20 | O 88% | 0.38 | 3.30 | 0.29 | 1.32 |
| 27 | 9.85 | O 83% | 0.68 | 3.07 | 0.46 | 1.40 |
| 28 | 9.98 | O 88% | 0.97 | 0.75 | 1.16 | 0.96 |
| 29 | 11.27 | Li 82% | 1.67 | 1.19 | 0.74 | 1.20 |
| 30 | 11.37 | Li 82% | 1.61 | 1.44 | 0.97 | 1.34 |
| 31 | 11.55 | Li 62% | 1.71 | 0.41 | 0.86 | 0.99 |
| 32 | 11.74 | Li 72% | 0.94 | 0.74 | 0.63 | 0.77 |
| 33 | 12.61 | O 77% | 1.94 | 0.02 | 0.50 | 0.82 |
| 34 | 12.73 | Li 59% | 1.90 | 0.61 | 0.74 | 1.08 |
| 35 | 12.92 | Li 67% | 1.49 | 0.79 | 0.31 | 0.86 |
| 36 | 12.94 | O 65% | 2.37 | 0.50 | 0.64 | 1.17 |
| 37 | 13.12 | O 84% | 2.40 | 0.25 | 0.29 | 0.98 |
| 38 | 13.50 | Li 70% | 0.81 | 0.90 | 0.57 | 0.76 |
| 39 | 13.80 | Li 51% | 1.56 | 0.75 | 0.94 | 1.09 |
| 40 | 14.53 | O 72% | 2.68 | −0.01 | 0.52 | 1.06 |
| 41 | 14.55 | O 71% | 1.63 | 0.25 | 0.34 | 0.74 |
| 42 | 14.60 | O 55% | 1.92 | 0.47 | 0.56 | 0.98 |
| 43 | 14.74 | O 86% | 2.67 | 0.03 | 0.47 | 1.06 |
| 44 | 14.86 | O 79% | 2.51 | 0.09 | 0.35 | 0.98 |
| 45 | 15.21 | Li 60% | 2.78 | 0.60 | 0.59 | 1.32 |
| 46 | 15.68 | Li 76% | 2.02 | 0.72 | 0.71 | 1.15 |
| 47 | 16.00 | Li 73% | 1.65 | 0.70 | 0.55 | 0.97 |
| 48 | 17.00 | Li 78% | 1.74 | 0.68 | 0.67 | 1.03 |
| 49 | 18.48 | H 86% | 1.81 | 4.08 | 2.84 | 2.91 |
| 50 | 19.49 | H 82% | 1.82 | 3.61 | 2.61 | 2.68 |
| 51 | 19.54 | H 82% | 1.01 | 1.75 | 1.29 | 1.35 |
| 52 | 20.04 | H 80% | 0.57 | 1.43 | 0.75 | 0.91 |
| 53 | 26.30 | H 95% | −0.31 | 0.97 | 0.81 | 0.49 |
| 54 | 26.92 | H 95% | −0.05 | 0.82 | 0.79 | 0.52 |
| 55 | 26.93 | H 96% | 0.10 | 1.42 | 0.32 | 0.61 |
| 56 | 27.38 | H 94% | 0.16 | 0.63 | 0.94 | 0.57 |
| 57 | 27.51 | H 95% | 0.24 | 1.39 | 0.20 | 0.61 |
| 58 | 27.55 | H 95% | 0.34 | 2.05 | 0.92 | 1.10 |
| 59 | 28.13 | H 96% | 0.39 | 2.13 | 0.71 | 1.08 |
| 60 | 28.59 | H 94% | 0.16 | 0.81 | 0.83 | 0.60 |
| 61 | 30.65 | H 97% | −0.13 | 1.37 | 0.29 | 0.51 |
| 62 | 31.17 | H 96% | 0.05 | 1.20 | 0.20 | 0.48 |
| 63 | 31.90 | H 94% | 0.14 | 0.96 | 0.35 | 0.48 |
| 64 | 32.27 | H 95% | 0.18 | 1.20 | 0.44 | 0.61 |
| 65 | 105.54 | H 94% | −0.04 | −0.65 | −0.17 | −0.29 |
| 66 | 105.63 | H 94% | −0.04 | −0.63 | −0.15 | −0.27 |
| 67 | 105.68 | H 94% | −0.03 | −0.64 | −0.17 | −0.28 |
| 68 | 105.80 | H 94% | −0.03 | −0.61 | −0.15 | −0.26 |
| 69 | 112.03 | H 94% | −0.02 | −0.24 | −0.22 | −0.16 |
| 70 | 112.04 | H 94% | −0.02 | −0.24 | −0.22 | −0.16 |
| 71 | 112.17 | H 94% | −0.02 | −0.25 | −0.22 | −0.16 |
| 72 | 112.17 | H 94% | −0.02 | −0.25 | −0.22 | −0.16 |

Over the whole mesh, with the branches numbered by frequency at each wave vector:

| Branch | Range (THz) | Mean γ | Its standard deviation | Heat capacity at 300 K (k) | Mostly |
| --- | --- | --- | --- | --- | --- |
| 1 | 0.31 to 1.81 | 1.62 | 0.67 | 0.996 | Ag 84% |
| 2 | 0.40 to 1.83 | 1.61 | 0.56 | 0.995 | Ag 88% |
| 3 | 0.57 to 2.14 | 2.03 | 0.67 | 0.994 | Ag 89% |
| 4 | 1.53 to 2.20 | 1.76 | 0.70 | 0.993 | Ag 90% |
| 5 | 1.68 to 2.44 | 1.73 | 0.54 | 0.991 | Ag 89% |
| 6 | 1.90 to 2.55 | 1.46 | 0.41 | 0.990 | Ag 91% |
| 7 | 2.07 to 2.66 | 1.58 | 0.42 | 0.988 | Ag 88% |
| 8 | 2.11 to 2.86 | 1.53 | 0.42 | 0.987 | Ag 81% |
| 9 | 2.41 to 3.07 | 1.33 | 0.46 | 0.984 | Ag 74% |
| 10 | 2.54 to 3.10 | 1.36 | 0.53 | 0.983 | Ag 79% |
| 11 | 2.76 to 3.36 | 1.85 | 0.49 | 0.980 | Ag 81% |
| 12 | 2.87 to 3.37 | 1.94 | 0.37 | 0.979 | Ag 86% |
| 13 | 3.04 to 5.14 | 1.49 | 0.61 | 0.971 | O 49% |
| 14 | 3.09 to 5.27 | 1.61 | 0.61 | 0.967 | O 60% |
| 15 | 3.42 to 5.49 | 1.62 | 0.91 | 0.957 | O 75% |
| 16 | 4.05 to 5.59 | 1.37 | 0.71 | 0.950 | O 75% |
| 17 | 4.22 to 6.01 | 1.34 | 0.61 | 0.942 | O 75% |
| 18 | 4.86 to 6.30 | 1.07 | 0.55 | 0.935 | O 76% |
| 19 | 5.40 to 6.62 | 0.62 | 0.34 | 0.927 | O 79% |
| 20 | 5.96 to 6.76 | 0.81 | 0.28 | 0.917 | O 80% |
| 21 | 6.45 to 7.44 | 0.81 | 0.26 | 0.904 | O 82% |
| 22 | 6.65 to 7.67 | 0.73 | 0.26 | 0.894 | O 81% |
| 23 | 7.35 to 8.01 | 0.78 | 0.19 | 0.884 | O 82% |
| 24 | 7.43 to 8.29 | 0.81 | 0.14 | 0.877 | O 82% |
| 25 | 8.10 to 9.09 | 0.88 | 0.15 | 0.857 | O 79% |
| 26 | 8.29 to 9.44 | 1.06 | 0.17 | 0.846 | O 82% |
| 27 | 8.57 to 9.83 | 1.10 | 0.20 | 0.835 | O 85% |
| 28 | 8.72 to 9.95 | 1.06 | 0.20 | 0.829 | O 84% |
| 29 | 10.37 to 11.30 | 1.06 | 0.15 | 0.782 | Li 56% |
| 30 | 10.48 to 11.34 | 1.02 | 0.22 | 0.778 | Li 55% |
| 31 | 11.00 to 11.68 | 1.09 | 0.07 | 0.769 | Li 64% |
| 32 | 11.02 to 11.87 | 1.04 | 0.08 | 0.764 | Li 67% |
| 33 | 11.89 to 12.75 | 0.97 | 0.09 | 0.731 | O 59% |
| 34 | 12.01 to 12.85 | 0.99 | 0.10 | 0.725 | O 54% |
| 35 | 12.44 to 13.08 | 0.94 | 0.11 | 0.713 | O 49% |
| 36 | 12.78 to 13.23 | 1.04 | 0.11 | 0.707 | O 54% |
| 37 | 12.97 to 13.55 | 1.09 | 0.13 | 0.696 | Li 53% |
| 38 | 13.16 to 13.73 | 1.04 | 0.19 | 0.690 | Li 59% |
| 39 | 13.42 to 14.21 | 1.14 | 0.11 | 0.675 | Li 51% |
| 40 | 13.71 to 14.77 | 1.06 | 0.09 | 0.659 | O 48% |
| 41 | 14.53 to 15.15 | 0.92 | 0.07 | 0.639 | O 71% |
| 42 | 14.60 to 15.16 | 0.97 | 0.04 | 0.636 | O 72% |
| 43 | 14.73 to 15.52 | 1.04 | 0.10 | 0.626 | O 69% |
| 44 | 14.80 to 15.61 | 1.08 | 0.15 | 0.621 | O 54% |
| 45 | 15.23 to 16.08 | 1.16 | 0.12 | 0.606 | Li 62% |
| 46 | 15.46 to 16.44 | 1.11 | 0.12 | 0.601 | Li 58% |
| 47 | 15.85 to 16.85 | 1.03 | 0.13 | 0.585 | Li 66% |
| 48 | 15.91 to 17.42 | 1.05 | 0.11 | 0.573 | Li 72% |
| 49 | 18.51 to 19.70 | 2.16 | 0.36 | 0.485 | H 80% |
| 50 | 19.14 to 19.79 | 1.91 | 0.39 | 0.469 | H 78% |
| 51 | 19.52 to 20.44 | 1.50 | 0.24 | 0.458 | H 79% |
| 52 | 19.81 to 20.50 | 1.25 | 0.16 | 0.451 | H 79% |
| 53 | 26.29 to 26.55 | 0.49 | 0.02 | 0.269 | H 95% |
| 54 | 26.42 to 26.88 | 0.49 | 0.03 | 0.264 | H 95% |
| 55 | 26.92 to 27.65 | 0.70 | 0.04 | 0.250 | H 96% |
| 56 | 27.07 to 27.81 | 0.74 | 0.05 | 0.245 | H 95% |
| 57 | 27.53 to 28.13 | 0.93 | 0.09 | 0.237 | H 94% |
| 58 | 27.57 to 28.26 | 0.83 | 0.12 | 0.233 | H 94% |
| 59 | 28.12 to 28.57 | 0.78 | 0.12 | 0.227 | H 94% |
| 60 | 28.23 to 28.60 | 0.76 | 0.15 | 0.224 | H 95% |
| 61 | 30.67 to 31.09 | 0.50 | 0.01 | 0.177 | H 96% |
| 62 | 30.96 to 31.66 | 0.48 | 0.01 | 0.172 | H 96% |
| 63 | 31.91 to 32.36 | 0.52 | 0.02 | 0.156 | H 94% |
| 64 | 32.10 to 32.42 | 0.58 | 0.02 | 0.154 | H 95% |
| 65 | 105.54 to 105.75 | −0.28 | 0.00 | 0.000 | H 94% |
| 66 | 105.61 to 105.76 | −0.28 | 0.00 | 0.000 | H 94% |
| 67 | 105.67 to 106.19 | −0.26 | 0.01 | 0.000 | H 94% |
| 68 | 105.69 to 106.28 | −0.26 | 0.01 | 0.000 | H 94% |
| 69 | 112.02 to 112.11 | −0.16 | 0.00 | 0.000 | H 94% |
| 70 | 112.05 to 112.16 | −0.16 | 0.00 | 0.000 | H 94% |
| 71 | 112.12 to 112.23 | −0.16 | 0.01 | 0.000 | H 94% |
| 72 | 112.15 to 112.28 | −0.16 | 0.01 | 0.000 | H 94% |

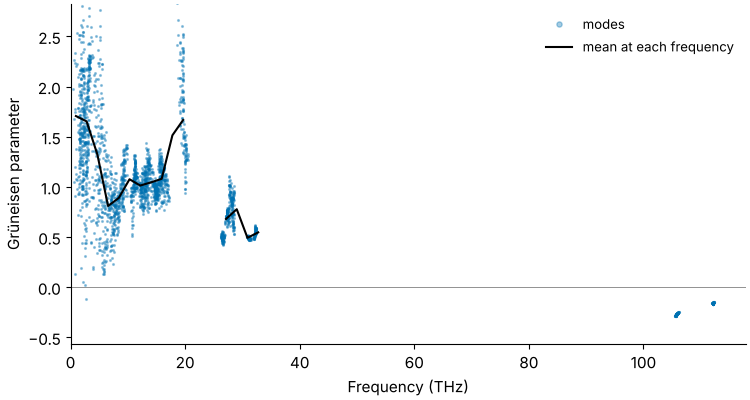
The volume Grüneisen parameters of 2,500 modes of S2 picked at random from the mesh, of which 13 lie outside the plot. A positive one softens as the crystal swells. Modes with a negative one hold 0.2% of the heat capacity at 300 K.

### Expansion to first order

Warming at a fixed cell builds up a thermal pressure, positive in compression, whose slope with temperature is Σ c·γᵢ/V over the modes, where c is a mode's heat capacity. Letting the cell yield turns that into α = S·Σ c·γ/V. At 300 K, Cv = 1.8500 k per atom and V = 9.425 Å³ per atom, so Cv/V = 2.7101 MPa/K.

| Direction | γ, weighted by heat capacity | Thermal pressure's slope (MPa/K) | α (10⁻⁶/K) |
| --- | --- | --- | --- |
| xx | 0.998 | 2.705 | 0.92 |
| yy | 1.552 | 4.207 | 47.47 |
| zz | 1.118 | 3.029 | 54.81 |
| yz | 0.000 | 0.000 | 0.00 |
| xz | −0.059 | −0.160 | 0.99 |
| xy | 0.000 | 0.000 | 0.00 |

The first three add up to a volume coefficient of 103.2×10⁻⁶/K, and the shears are engineering strains. The tensor's principal values are 0.9, 47.5, 54.8×10⁻⁶/K. Zero-point motion alone swells the static cell by 2.40% in volume. The heat capacity at constant pressure adds T·V·α·C·α, which is 0.0754 k per atom at 300 K.

| T (K) | γ = αBV/Cv | α along a (10⁻⁶/K) | along b | along c | α volume | Volume over the static one (%) | Cp (J/(K mol of atoms)) |
| --- | --- | --- | --- | --- | --- | --- | --- |
| 30 | 2.070 | −2.77 | 6.01 | 13.57 | 19.27 | 2.421 | 1.745 |
| 40 | 1.991 | −3.78 | 10.08 | 18.78 | 28.45 | 2.445 | 2.681 |
| 50 | 1.925 | −4.60 | 13.90 | 22.64 | 35.99 | 2.478 | 3.513 |
| 75 | 1.770 | −5.80 | 21.66 | 29.07 | 49.88 | 2.586 | 5.313 |
| 100 | 1.635 | −5.86 | 27.30 | 33.27 | 59.96 | 2.724 | 6.936 |
| 125 | 1.529 | −5.14 | 31.53 | 36.45 | 68.17 | 2.885 | 8.462 |
| 150 | 1.450 | −4.07 | 34.88 | 39.08 | 75.22 | 3.064 | 9.878 |
| 200 | 1.350 | −1.89 | 40.10 | 43.41 | 86.88 | 3.470 | 12.343 |
| 250 | 1.292 | −0.22 | 44.17 | 46.90 | 96.02 | 3.929 | 14.360 |
| 300 | 1.256 | 0.92 | 47.47 | 49.72 | 103.21 | 4.427 | 16.009 |
| 350 | 1.231 | 1.68 | 50.15 | 51.97 | 108.85 | 4.958 | 17.363 |
| 400 | 1.213 | 2.19 | 52.31 | 53.78 | 113.28 | 5.514 | 18.482 |
| 450 | 1.200 | 2.54 | 54.06 | 55.21 | 116.78 | 6.089 | 19.418 |
| 500 | 1.190 | 2.80 | 55.47 | 56.36 | 119.56 | 6.680 | 20.212 |

Under 30 K the mesh is too coarse for the few modes that count. By 600 K the strain from warming has passed 1.7% in the mean or 3% in one direction, and a theory of first order gives no value.

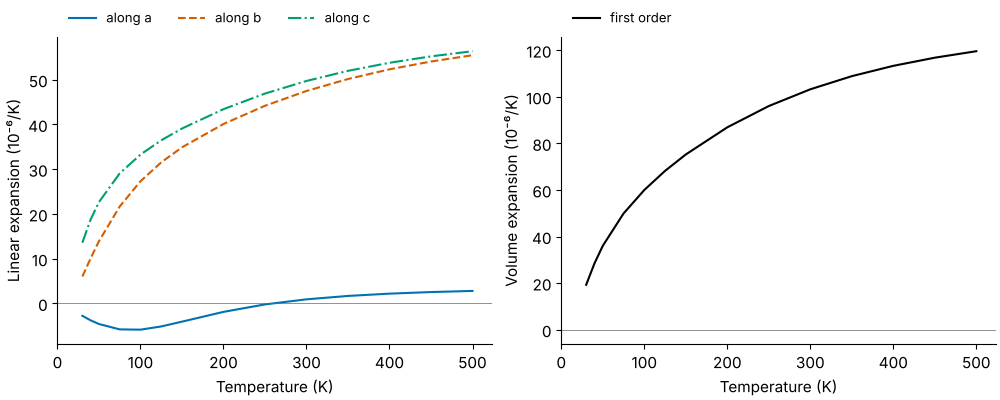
The coefficients of thermal expansion of S2, along the conventional cell's axes to first order (left) and of its volume (right). The first-order curves end before the strain from warming passes 1.7% in the mean or 3% in one direction.

### The quasi-harmonic approximation over volume

At each of these volumes the cell's shape and the atoms were relaxed in the static potential, and the phonons were calculated again. Energies are in meV per atom, the static one being measured from the static minimum.

| Change (%) | Volume (Å³/atom) | Static energy | Static pressure (GPa) | Lowest mode (THz) | Mean (THz) | Phonons' free energy at 0 K | 300 K | 600 K | 900 K | In the fit |
| --- | --- | --- | --- | --- | --- | --- | --- | --- | --- | --- |
| −3.5 | 9.095 | 1.34 | 1.389 | 0.35 | 23.959 | 148.63 | 123.04 | 50.17 | −53.78 | yes |
| −2.0 | 9.236 | 0.41 | 0.729 | 0.33 | 23.832 | 147.84 | 121.66 | 47.75 | −57.35 | yes |
| −1.0 | 9.331 | 0.10 | 0.342 | 0.32 | 23.747 | 147.31 | 120.72 | 46.09 | −59.80 | yes |
| 0.0 | 9.425 | 0.00 | 0.000 | 0.31 | 23.678 | 146.88 | 119.93 | 44.67 | −61.92 | yes |
| 1.0 | 9.519 | 0.10 | −0.304 | 0.28 | 23.589 | 146.34 | 118.90 | 42.83 | −64.64 | yes |
| 2.0 | 9.613 | 0.35 | −0.530 | 0.21 | 23.508 | 145.83 | 117.89 | 41.01 | −67.35 | yes |
| 3.5 | 9.755 | 0.32 | −0.071 | 0.22 | 23.626 | 146.56 | 118.89 | 42.50 | −65.37 | no |
| 5.0 | 9.896 | 0.58 | −0.516 | 0.22 | 23.548 | 146.08 | 118.06 | 41.08 | −67.44 | no |
| 7.0 | 10.085 | 1.51 | −1.047 | 0.22 | 23.445 | 145.44 | 116.96 | 39.17 | −70.21 | no |
| 9.5 | 10.320 | 3.47 | −1.610 | 0.22 | 23.321 | 144.67 | 115.61 | 36.83 | −73.63 | no |

Modes that are imaginary or under 0.1 THz are left out of the sums, and take their entropy with them. So the fit uses the longest run of volumes round the static one in which a real lowest mode keeps a third of its frequency, the share that is left out changes by under 0.05%, the cell relaxed, and the results lie on smooth curves.

Fewer than five volumes remain, or the least free energy lies outside them even at 0 K, so this route gives no value.

### Error bars

The first-order calculation was repeated with a supercell of 240 atoms, a mesh of 8×6×6 and strains of ±1.0%. Its lowest mode is 0.32 THz. At 300 K the two runs give the following.

| Run | α along a (10⁻⁶/K) | along b | along c | α volume | γ = αBV/Cv | Static B (GPa) | Cp (J/(K mol of atoms)) | Entropy (J/(K mol of atoms)) |
| --- | --- | --- | --- | --- | --- | --- | --- | --- |
| Main | 0.92 | 47.47 | 49.72 | 103.21 | 1.26 | 32.97 | 16.01 | 17.60 |
| Repeated | 0.02 | 47.60 | 56.45 | 110.96 | 1.33 | 32.41 | 16.08 | 17.60 |

The potential was tested against r²SCAN+rVV10 in a cell of 24 atoms of S2, at rest and with every atom moved at random by about 0.06 Å along each axis, one way and then the opposite way. The part of the forces that changes sign is harmonic, and the part that keeps its sign is anharmonic.

| Part | DFT's rms force (eV/Å) | The potential's over DFT's, by least squares | Rms miss |
| --- | --- | --- | --- |
| Harmonic | 2.1764 | 1.01 | 2% |
| Anharmonic | 0.9664 | 1.00 | 1% |

Scaling each set of constants to match DFT gives a further row. The expansion goes as the cubic constants over the square of the harmonic ones, γ as their plain ratio, B as the harmonic ones, and the entropy as −1.5R times their logarithm.

| Value | Source | Arithmetic | Change |
| --- | --- | --- | --- |
| Volume expansion, first order (10⁻⁶/K) | supercell, mesh and strain | 110.96 − 103.21 | 7.75 |
| Volume expansion, first order (10⁻⁶/K) | the potential against DFT | 103.21 × (1.01²/1.00 − 1) | 2.07 |
| Grüneisen parameter, αBV/Cv | supercell, mesh and strain | 1.33 − 1.26 | 0.07 |
| Grüneisen parameter, αBV/Cv | the potential against DFT | 1.26 × (1.01/1.00 − 1) | 0.01 |
| Cp (J/(K mol of atoms)) | supercell, mesh and strain | 16.08 − 16.01 | 0.07 |
| Cp (J/(K mol of atoms)) | the expansion's bar | 2 × 8.02/103.21 × 0.63, which is Cp − Cv | 0.10 |
| Vibrational entropy (J/(K mol of atoms)) | supercell, mesh and strain | 17.60 − 17.60 | 0.00 |
| Vibrational entropy (J/(K mol of atoms)) | the potential against DFT | 1.5R × ln 1.01 | 0.12 |
| Static bulk modulus (GPa) | supercell, mesh and strain | 32.41 − 32.97 | −0.56 |
| Static bulk modulus (GPa) | the potential against DFT | 32.97 × (1/1.01 − 1) | −0.33 |

A value's bar is the root of the sum of the squares of its changes, and at least one in the last place that is printed.

## The polymorph's values

| At 300 K | Value | Error bar | The bar covers |
| --- | --- | --- | --- |
| Volume expansion, first order (10⁻⁶/K) | 103.2 | ±8.0 | supercell, mesh and strain; the potential against DFT |
| Grüneisen parameter, αBV/Cv | 1.26 | ±0.07 | supercell, mesh and strain; the potential against DFT |
| Cp (J/(K mol of atoms)) | 16.01 | ±0.12 | supercell, mesh and strain; the expansion's bar |
| Vibrational entropy (J/(K mol of atoms)) | 17.60 | ±0.12 | supercell, mesh and strain; the potential against DFT |
| Static bulk modulus (GPa) | 33.0 | ±0.7 | supercell, mesh and strain; the potential against DFT |
| Cp (J/(g K)) | 0.645 | ±0.005 | supercell, mesh and strain; the expansion's bar |
| Debye temperature of the hot limit, from the mean square frequency (K) | 2436 | not calculated | nothing |

The linear expansion of S2 at 300 K, to first order and in 10⁻⁶/K, is:

| Run | Along a | Along b | Along c | Least principal value | Middle | Greatest |
| --- | --- | --- | --- | --- | --- | --- |
| Main | 0.9 | 47.5 | 49.7 | 0.9 | 47.5 | 54.8 |
| Repeated with other settings | 0.0 | 47.6 | 56.4 | −0.1 | 47.6 | 63.4 |

As a test, six supercells were drawn from the harmonic phonons' own distribution of displacements, with zero-point motion. This is the rms force that the harmonic constants miss in them, as a share of the whole, at the first of 100, 300 and 600 K where it passes 40%. A large share need not shift an element's mean frequency much.

| T (K) | All atoms of S2 | H | Li | O | Ag |
| --- | --- | --- | --- | --- | --- |
| 100 | 48% | 49% | 30% | 48% | 21% |

No bar covers anharmonicity beyond the quasi-harmonic level or the functional's error. The test against DFT enters only as overall ratios of the forces in a fixed cell, and strains nothing, so the potential's error can be far over these bars, most of all in the bulk modulus. For S2 the route over volume gave too little to compare with, so the expansion's bar lacks the two theories' difference, which may be its largest part. In S2 48% of the rms force at 100 K isn't harmonic, so its values at that temperature and above are rough. No separate long-range electric term is added to the phonons, so the splitting of longitudinal from transverse optical modes is missing at Γ and rough near it. Values above room temperature assume that the phase survives.
